# Isotope shifts of the vibrations: TiSi3PbSe9, polymorph F2

The nominal charges in TiSi3PbSe9 are Ti +4, Si +4, Pb +2 and Se -2.

The state of this polymorph that was run is F2-1.

The modes are from r²SCAN+rVV10, in our DFT code.

Changing an isotope changes the masses and leaves the force constants alone, so the shifts show which atoms each line belongs to. The dynamical matrix was built again from the force constants that were calculated for the vibrations at Γ, with each of the elements below in turn given another mass, and modes were paired by the overlap of their eigenvectors. A star marks a pair whose squared overlap is under 0.7, where the new mass mixes neighbouring modes and the shift means little. The masses are physical constants.

| Element | Usual mass (amu) | Substituted mass (amu) |
| --- | --- | --- |
| Si | 28.085 | 29.974 |
| Ti | 47.867 | 49.945 |
| Se | 78.971 | 81.917 |

| cm⁻¹ | Symmetry | Si's share (%), and shift with ³⁰Si (cm⁻¹) | Ti's share (%), and shift with ⁵⁰Ti (cm⁻¹) | Se's share (%), and shift with ⁸²Se (cm⁻¹) |
| --- | --- | --- | --- | --- |
| 13.1 | Ag | 9, -0.04 | 2, -0.01 | 64, -0.16 |
| 23.9 | Ag | 6, -0.04 | 4, -0.02 | 53, -0.23 |
| 24.6 | Au | 7, -0.06 | 4, -0.02 | 69, -0.31 |
| 25.9 | Ag | 4, -0.03 | 3, -0.02 | 51, -0.24 |
| 29.1 | Ag | 6, -0.05 | 7, -0.05 | 72, -0.38 |
| 31.9 | Au | 3, -0.03 | 0, 0.00 | 36, -0.24* |
| 32.2 | Au | 6, -0.07 | 6, -0.04 | 74, -0.41* |
| 32.7 | Ag | 5, -0.06 | 3, -0.02 | 52, -0.32 |
| 34.3 | Ag | 4, -0.05 | 1, -0.01 | 35, -0.22 |
| 35.7 | Au | 4, -0.05 | 1, -0.01 | 47, -0.30 |
| 37.7 | Au | 3, -0.03 | 1, -0.01 | 29, -0.20 |
| 38.9 | Ag | 6, -0.07 | 2, -0.01 | 48, -0.34 |
| 40.3 | Au | 3, -0.04 | 4, -0.03 | 34, -0.25 |
| 41.2 | Ag | 4, -0.05 | 3, -0.03 | 37, -0.29 |
| 43.3 | Ag | 6, -0.08 | 3, -0.03 | 55, -0.43 |
| 50.5 | Au | 6, -0.11 | 0, 0.00 | 83, -0.76 |
| 51.2 | Ag | 7, -0.12 | 1, -0.02 | 83, -0.78 |
| 54.9 | Au | 5, -0.10 | 1, -0.01 | 68, -0.70 |
| 56.0 | Ag | 4, -0.08 | 1, -0.01 | 55, -0.56 |
| 57.0 | Ag | 6, -0.11 | 0, -0.01 | 78, -0.82 |
| 57.4 | Au | 6, -0.12 | 1, -0.02 | 73, -0.76 |
| 57.8 | Au | 3, -0.07 | 6, -0.07 | 59, -0.62 |
| 59.7 | Ag | 7, -0.15 | 7, -0.09 | 78, -0.85 |
| 60.3 | Ag | 5, -0.09 | 4, -0.04 | 79, -0.85 |
| 60.7 | Au | 3, -0.07 | 0, 0.00 | 87, -0.96 |
| 60.9 | Au | 4, -0.07 | 5, -0.07 | 77, -0.85 |
| 62.7 | Ag | 5, -0.11 | 1, -0.01 | 91, -1.04 |
| 63.2 | Au | 2, -0.05 | 3, -0.05 | 84, -0.96 |
| 64.2 | Ag | 5, -0.11 | 3, -0.05 | 78, -0.91 |
| 64.8 | Au | 8, -0.16 | 4, -0.06 | 84, -0.99 |
| 66.3 | Ag | 6, -0.13 | 6, -0.08 | 81, -0.97 |
| 69.1 | Au | 7, -0.17 | 8, -0.12 | 71, -0.89 |
| 70.4 | Ag | 4, -0.09 | 10, -0.15 | 77, -0.99 |
| 72.8 | Au | 6, -0.16 | 2, -0.03 | 86, -1.14 |
| 73.9 | Ag | 5, -0.12 | 3, -0.04 | 88, -1.19 |
| 75.8 | Ag | 8, -0.21 | 1, -0.01 | 79, -1.09 |
| 76.9 | Au | 8, -0.20 | 2, -0.03 | 75, -1.05 |
| 79.6 | Au | 6, -0.17 | 3, -0.05 | 87, -1.26 |
| 79.9 | Ag | 13, -0.34 | 1, -0.02 | 73, -1.07 |
| 80.9 | Ag | 4, -0.11 | 2, -0.04 | 91, -1.33 |
| 82.0 | Au | 11, -0.30 | 1, -0.03 | 80, -1.20 |
| 86.4 | Ag | 7, -0.19 | 1, -0.01 | 92, -1.44 |
| 86.6 | Au | 5, -0.15 | 1, -0.03 | 90, -1.41 |
| 87.1 | Au | 9, -0.27 | 0, -0.01 | 85, -1.35 |
| 88.3 | Ag | 9, -0.27 | 1, -0.01 | 85, -1.36 |
| 94.4 | Au | 7, -0.22 | 1, -0.02 | 85, -1.46 |
| 95.2 | Ag | 5, -0.17 | 3, -0.05 | 89, -1.54 |
| 96.6 | Ag | 4, -0.13 | 3, -0.06 | 92, -1.61 |
| 96.8 | Au | 5, -0.16 | 6, -0.12 | 89, -1.56 |
| 99.1 | Au | 6, -0.20 | 3, -0.07 | 87, -1.57 |
| 99.5 | Ag | 2, -0.08 | 9, -0.19 | 87, -1.58 |
| 100.9 | Au | 5, -0.16 | 7, -0.16 | 84, -1.54 |
| 101.1 | Ag | 7, -0.25 | 3, -0.07 | 83, -1.53 |
| 105.8 | Au | 6, -0.23 | 6, -0.14 | 85, -1.64 |
| 107.2 | Ag | 6, -0.20 | 7, -0.16 | 83, -1.64 |
| 107.9 | Ag | 8, -0.28 | 5, -0.11 | 80, -1.56 |
| 108.4 | Au | 7, -0.25 | 8, -0.20 | 79, -1.56 |
| 109.9 | Au | 5, -0.18 | 5, -0.11 | 88, -1.77 |
| 110.4 | Ag | 7, -0.24 | 9, -0.22 | 83, -1.68 |
| 111.5 | Ag | 7, -0.24 | 1, -0.03 | 87, -1.77 |
| 112.5 | Au | 6, -0.23 | 7, -0.17 | 85, -1.73 |
| 115.8 | Ag | 6, -0.24 | 5, -0.12 | 85, -1.78 |
| 115.9 | Au | 5, -0.18 | 5, -0.13 | 85, -1.80 |
| 117.5 | Ag | 5, -0.19 | 15, -0.39 | 78, -1.67 |
| 119.0 | Au | 6, -0.24 | 8, -0.21 | 83, -1.79 |
| 120.2 | Au | 6, -0.24 | 5, -0.12 | 84, -1.83 |
| 121.5 | Ag | 9, -0.38 | 2, -0.05 | 86, -1.89 |
| 122.6 | Au | 4, -0.15 | 3, -0.07 | 90, -2.01 |
| 123.6 | Ag | 1, -0.04 | 2, -0.06 | 93, -2.08 |
| 128.9 | Ag | 8, -0.35 | 2, -0.07 | 89, -2.09 |
| 129.1 | Au | 8, -0.37 | 3, -0.08 | 88, -2.07 |
| 131.3 | Au | 4, -0.16 | 7, -0.21 | 88, -2.11 |
| 131.5 | Ag | 3, -0.13 | 8, -0.21 | 89, -2.12 |
| 133.6 | Au | 4, -0.17 | 8, -0.23 | 87, -2.11 |
| 134.1 | Ag | 3, -0.16 | 6, -0.18 | 89, -2.18 |
| 135.1 | Au | 4, -0.18 | 3, -0.08 | 88, -2.17 |
| 135.6 | Ag | 5, -0.22 | 4, -0.11 | 87, -2.13 |
| 138.1 | Ag | 11, -0.49 | 1, -0.04 | 86, -2.15 |
| 139.0 | Au | 10, -0.47 | 1, -0.04 | 86, -2.18 |
| 141.7 | Ag | 9, -0.41 | 4, -0.12 | 84, -2.16 |
| 142.3 | Au | 8, -0.39 | 3, -0.11 | 85, -2.21 |
| 144.0 | Ag | 8, -0.40 | 6, -0.19 | 84, -2.20 |
| 144.6 | Au | 7, -0.35 | 6, -0.18 | 85, -2.23 |
| 145.5 | Au | 8, -0.37 | 1, -0.02 | 89, -2.35 |
| 146.6 | Ag | 6, -0.28 | 2, -0.07 | 89, -2.38 |
| 150.2 | Au | 4, -0.18 | 2, -0.07 | 93, -2.54 |
| 150.3 | Ag | 4, -0.20 | 2, -0.06 | 93, -2.55 |
| 155.3 | Ag | 4, -0.19 | 2, -0.07 | 93, -2.62 |
| 155.5 | Au | 3, -0.18 | 2, -0.07 | 93, -2.63 |
| 158.6 | Ag | 4, -0.22 | 1, -0.04 | 88, -2.52 |
| 158.9 | Au | 4, -0.23 | 2, -0.06 | 87, -2.50 |
| 160.9 | Au | 7, -0.40 | 3, -0.12 | 87, -2.55 |
| 161.1 | Ag | 8, -0.40 | 3, -0.12 | 88, -2.57 |
| 166.0 | Ag | 7, -0.38 | 1, -0.04 | 86, -2.60 |
| 166.1 | Au | 6, -0.31 | 0, -0.02 | 86, -2.59 |
| 167.8 | Au | 8, -0.44 | 4, -0.15 | 87, -2.67 |
| 168.2 | Ag | 7, -0.40 | 2, -0.08 | 88, -2.68 |
| 173.0 | Au | 9, -0.52 | 4, -0.19 | 86, -2.72 |
| 173.5 | Ag | 8, -0.50 | 4, -0.18 | 86, -2.74 |
| 175.7 | Ag | 2, -0.13 | 23, -0.82 | 74, -2.39 |
| 175.8 | Au | 3, -0.15 | 23, -0.85 | 74, -2.37 |
| 177.8 | Au | 12, -0.74 | 0, -0.01 | 87, -2.82 |
| 178.5 | Ag | 12, -0.72 | 0, -0.01 | 87, -2.84 |
| 191.9 | Au | 1, -0.05 | 8, -0.35 | 91, -3.19 |
| 192.4 | Ag | 1, -0.04 | 15, -0.66 | 84, -2.98 |
| 198.2 | Ag | 1, -0.04 | 24, -0.99 | 75, -2.70 |
| 199.2 | Au | 1, -0.04 | 28, -1.17 | 71, -2.60 |
| 202.3 | Ag | 1, -0.10 | 4, -0.16 | 94, -3.45 |
| 202.9 | Au | 1, -0.09 | 6, -0.29 | 93, -3.43 |
| 205.6 | Au | 1, -0.05 | 23, -0.98 | 76, -2.83 |
| 207.0 | Ag | 1, -0.04 | 24, -1.08 | 75, -2.84 |
| 216.6 | Au | 2, -0.11 | 4, -0.18 | 94, -3.72 |
| 218.0 | Ag | 2, -0.11 | 5, -0.28 | 93, -3.71 |
| 221.1 | Au | 0, -0.04 | 7, -0.35 | 92, -3.70 |
| 221.3 | Ag | 1, -0.04 | 8, -0.51 | 91, -3.70 |
| 223.2 | Ag | 0, -0.03 | 27, -1.27 | 73, -3.08 |
| 224.2 | Au | 0, -0.03 | 22, -1.09 | 77, -3.29 |
| 225.7 | Au | 0, -0.04 | 8, -0.26 | 91, -3.53 |
| 225.7 | Ag | 0, -0.03 | 11, -0.38 | 88, -3.44 |
| 229.2 | Ag | 1, -0.09 | 47, -2.07 | 52, -2.03 |
| 231.6 | Au | 1, -0.11 | 56, -2.64 | 43, -1.74 |
| 237.9 | Ag | 1, -0.08 | 0, -0.01 | 99, -4.27 |
| 238.2 | Au | 1, -0.08 | 0, -0.01 | 99, -4.26 |
| 248.7 | Ag | 1, -0.11 | 69, -3.56 | 30, -1.31 |
| 249.5 | Au | 1, -0.12 | 70, -3.66 | 28, -1.26 |
| 307.6 | Ag | 1, -0.13 | 80, -5.18 | 18, -1.01 |
| 308.3 | Au | 1, -0.10 | 81, -5.24 | 18, -0.98 |
| 315.6 | Ag | 4, -0.42 | 70, -4.62 | 26, -1.50 |
| 317.4 | Au | 3, -0.38 | 70, -4.68 | 27, -1.52 |
| 345.3 | Ag | 75, -8.25 | 0, 0.00 | 25, -1.55 |
| 345.8 | Au | 75, -8.28 | 0, 0.00 | 25, -1.54 |
| 350.6 | Au | 76, -8.44 | 0, 0.00 | 24, -1.54 |
| 351.2 | Ag | 75, -8.42 | 0, -0.02 | 24, -1.54 |
| 361.3 | Ag | 82, -9.48 | 0, 0.00 | 18, -1.14 |
| 361.6 | Au | 82, -9.45 | 0, 0.00 | 18, -1.16 |
| 374.9 | Ag | 78, -9.32 | 1, -0.08 | 21, -1.41 |
| 376.9 | Au | 77, -9.27 | 2, -0.15 | 21, -1.40 |
| 385.4 | Au | 80, -9.80 | 0, -0.02 | 20, -1.38 |
| 390.1 | Ag | 80, -9.96 | 0, -0.04 | 19, -1.35 |
| 396.7 | Au | 80, -10.11 | 2, -0.16 | 18, -1.29 |
| 397.6 | Ag | 80, -10.11 | 2, -0.15 | 18, -1.32 |
| 398.2 | Au | 79, -10.04 | 2, -0.20 | 18, -1.31 |
| 399.5 | Ag | 81, -10.35 | 2, -0.14 | 17, -1.23 |
| 403.6 | Au | 83, -10.64 | 1, -0.06 | 17, -1.20 |
| 404.0 | Ag | 82, -10.53 | 2, -0.13 | 17, -1.21 |
| 404.9 | Au | 83, -10.74 | 0, -0.02 | 16, -1.18 |
| 406.0 | Ag | 80, -10.27 | 1, -0.11 | 19, -1.35 |
| 408.1 | Au | 82, -10.65 | 1, -0.07 | 17, -1.25 |
| 408.1 | Ag | 84, -10.89 | 0, -0.03 | 16, -1.16 |
| 417.8 | Au | 81, -10.85 | 2, -0.13 | 17, -1.28 |
| 420.1 | Ag | 82, -10.92 | 2, -0.13 | 17, -1.27 |
| 425.3 | Au | 84, -11.39 | 0, -0.01 | 16, -1.22 |
| 428.1 | Ag | 84, -11.44 | 0, -0.03 | 16, -1.22 |
| 433.2 | Ag | 84, -11.57 | 0, -0.01 | 16, -1.26 |
| 433.5 | Au | 84, -11.67 | 1, -0.06 | 15, -1.16 |
| 434.0 | Au | 85, -11.74 | 0, -0.02 | 15, -1.17 |
| 436.0 | Ag | 85, -11.83 | 1, -0.05 | 14, -1.12 |
| 473.0 | Au | 83, -12.54 | 0, 0.00 | 17, -1.44 |
| 474.0 | Ag | 87, -13.18 | 0, 0.00 | 13, -1.10 |
| 475.2 | Au | 87, -13.19 | 0, 0.00 | 13, -1.11 |
| 475.7 | Ag | 84, -12.69 | 0, -0.02 | 16, -1.39 |
| 479.7 | Ag | 83, -12.70 | 0, 0.00 | 17, -1.48 |
| 481.6 | Au | 82, -12.59 | 0, -0.01 | 18, -1.55 |
| 483.1 | Ag | 83, -12.76 | 0, 0.00 | 17, -1.48 |
| 484.2 | Au | 85, -13.06 | 0, -0.01 | 15, -1.34 |

For a small change of mass, or a mode that the element dominates, and unless the mode mixes with a near one of its own symmetry, a shift is close to ω[√(1 − s(1 − m/m′)) − 1], where m and m′ are the two masses and s is the element's share of the kinetic energy. That is exact for a diatomic molecule, and for any mode to first order in the change of mass. For the mode at 475 cm⁻¹ (Au) with ³⁰Si that is 475.2 × [√(1 − 0.870 × 0.0630) − 1] = -13.21 cm⁻¹, against -13.19 from the whole matrix. The shifts are harmonic, and leave out the change of volume and the disorder of a mixture of isotopes.

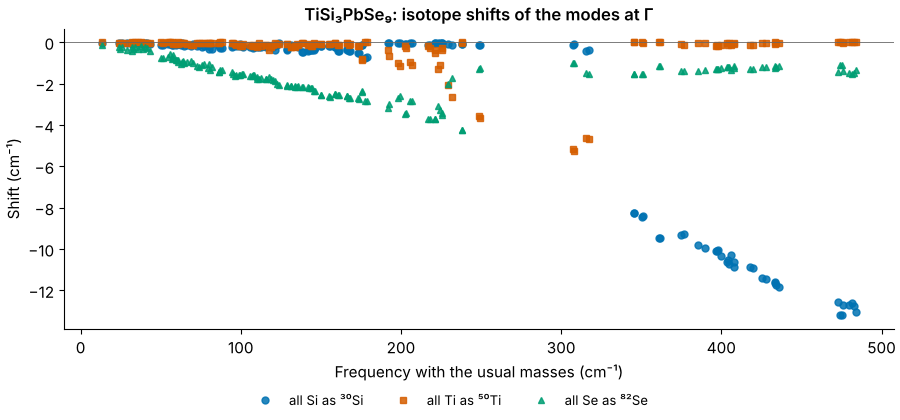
How far each real mode at Γ of polymorph F2 of TiSi3PbSe9 moves when all atoms of one element are given another isotope's mass.
